# The vibrations of TaTi4NbVPS16Cl4

The nominal charges in TaTi4NbVPS16Cl4 are Ta +5, Ti +4, Nb +5, V +5, P +5, S -2 and Cl -1. These are the harmonic vibrations of its low states, in a learned interatomic potential.

## S1, at 0.0 meV/atom

Harmonic phonons, in a supercell of 56 atoms: the mean frequency is 7.59 THz and the highest 17.16 THz.
This small supercell only interpolates most wave vectors, so imaginary modes in it are weak evidence of instability. They came out at q = (0.5, 0.5, 0.5), 1.11i THz (its cell is too large to follow).
On the mesh, 0.1% of the modes came out below 0.3i THz. Imaginary modes count as real in what follows.
The zero-point energy is 47.1 meV/atom. The vibrational free energy is 10.3 meV/atom at 300 K and -239.9 at 900 K, with entropies of 3.03 and 6.14 k per atom.

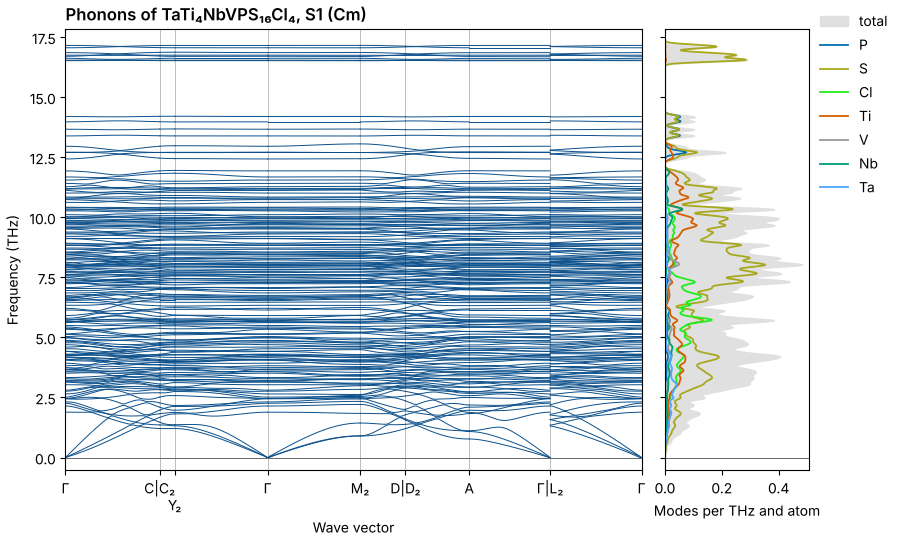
The phonon dispersion of S1, the lowest state, and its density of states by element, from finite displacements in a supercell of 448 atoms in the learned potential, with no splitting of longitudinal and transverse optical modes at Γ. No branch is imaginary. The search's smaller supercell had given 1.11i THz at q = (0.5, 0.5, 0.5), which this one doesn't bear out. The top tenth of the frequency range, which ends near 17.2 THz, is 99% S by kinetic energy, and the lowest 15% of the modes are 45% S and 15% Ti.

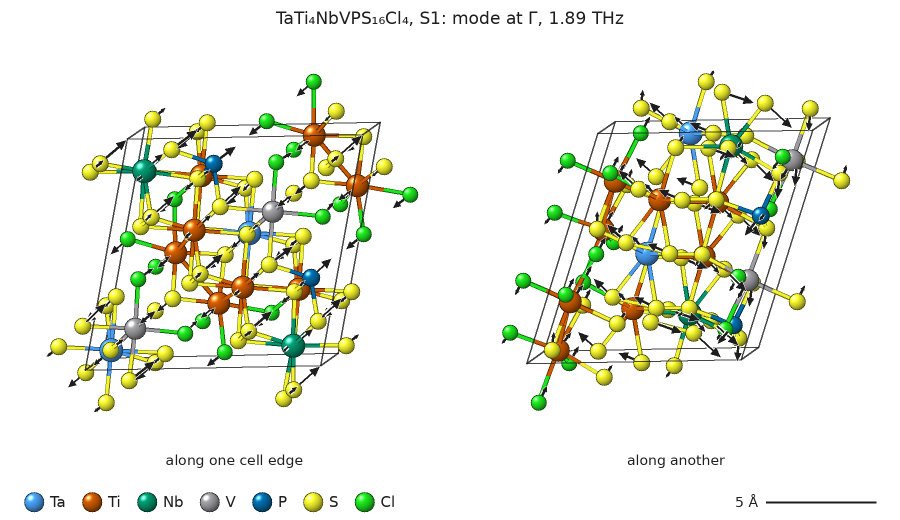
The lowest optical mode at Γ, in S1: 1.89 THz (63 cm⁻¹). By kinetic energy it is 56% S and 10% Ti. The arrows give the atoms' displacements, much enlarged and seen along two edges of the cell. Those under 15% of the largest are left out.

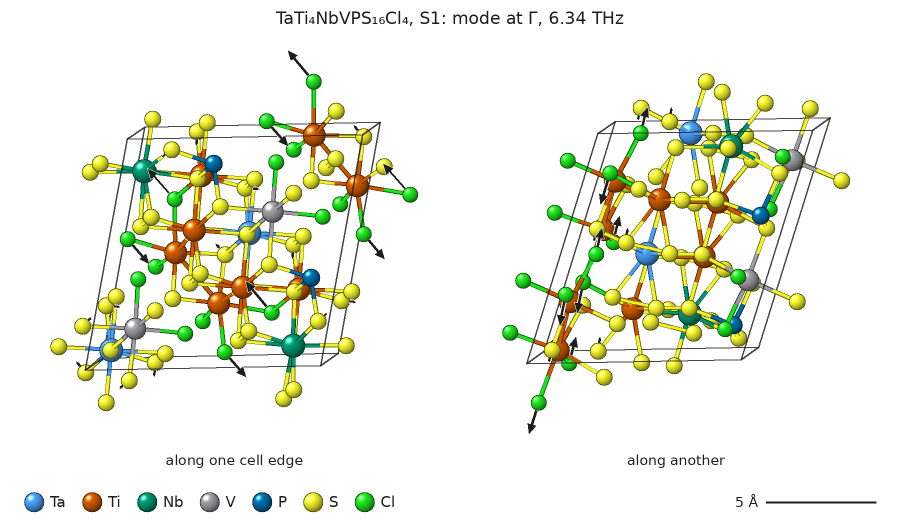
The mode at Γ in which Cl carries most of the motion, in S1: 6.34 THz (211 cm⁻¹). By kinetic energy it is 85% Cl and 12% S. The arrows give the atoms' displacements, much enlarged and seen along two edges of the cell. Those under 15% of the largest are left out.

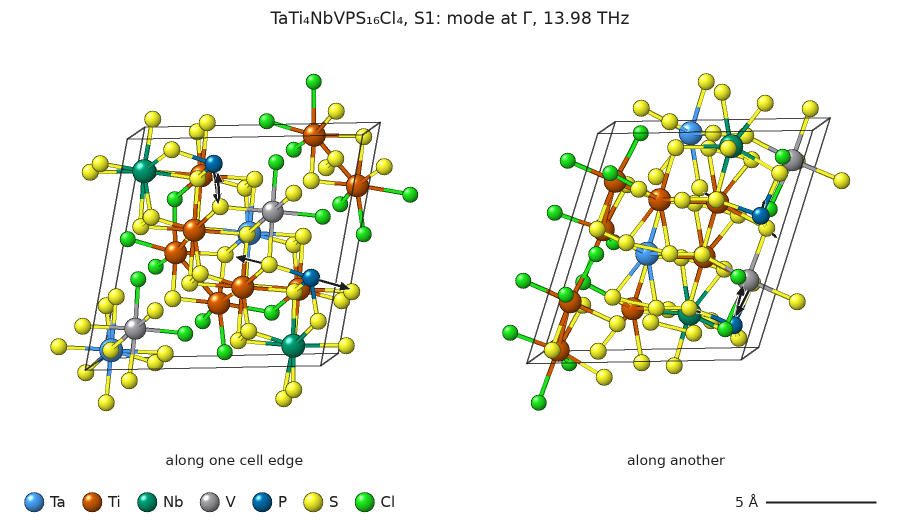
The mode at Γ in which P carries most of the motion, in S1: 13.98 THz (466 cm⁻¹). By kinetic energy it is 53% P and 46% S. The arrows give the atoms' displacements, much enlarged and seen along two edges of the cell. Those under 15% of the largest are left out.

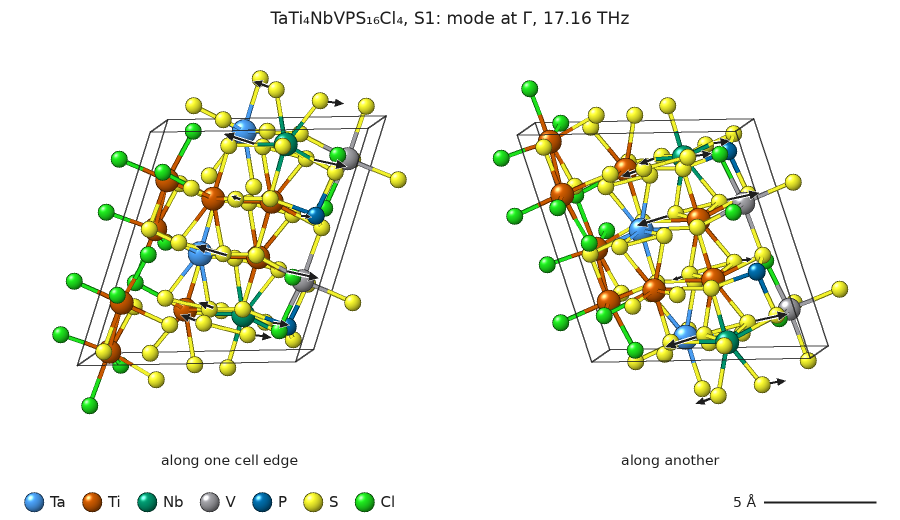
The highest mode at Γ, in S1: 17.16 THz (572 cm⁻¹). By kinetic energy it is 98% S. The arrows give the atoms' displacements, much enlarged and seen along two edges of the cell. Those under 15% of the largest are left out.

## S2, at +0.2 meV/atom

Harmonic phonons, in a supercell of 56 atoms: the mean frequency is 7.59 THz and the highest 17.12 THz.
This small supercell only interpolates most wave vectors, so imaginary modes in it are weak evidence of instability. They came out at q = (0.5, 0.5, 0), 0.50i THz (its cell is too large to follow).
The zero-point energy is 47.1 meV/atom. The vibrational free energy is 10.2 meV/atom at 300 K and -240.3 at 900 K, with entropies of 3.04 and 6.15 k per atom.

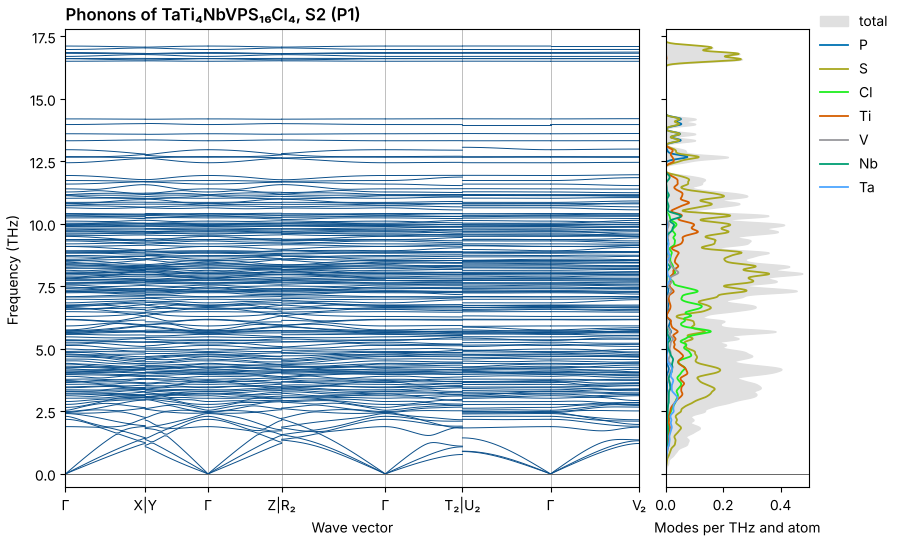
The phonon dispersion of S2, at +0.2 meV/atom, and its density of states by element, from finite displacements in a supercell of 448 atoms in the learned potential, with no splitting of longitudinal and transverse optical modes at Γ. No branch is imaginary. The search's smaller supercell had given 0.50i THz at q = (0.5, 0.5, 0), which this one doesn't bear out. The top tenth of the frequency range, which ends near 17.1 THz, is 99% S by kinetic energy, and the lowest 15% of the modes are 45% S and 16% Ti.

## S7, at +2.2 meV/atom

Harmonic phonons, in a supercell of 56 atoms: the mean frequency is 7.59 THz and the highest 17.15 THz.
At the few wave vectors tested for instability, no mode lies below 0.3i THz.
The zero-point energy is 47.1 meV/atom. The vibrational free energy is 10.4 meV/atom at 300 K and -239.6 at 900 K, with entropies of 3.03 and 6.14 k per atom.

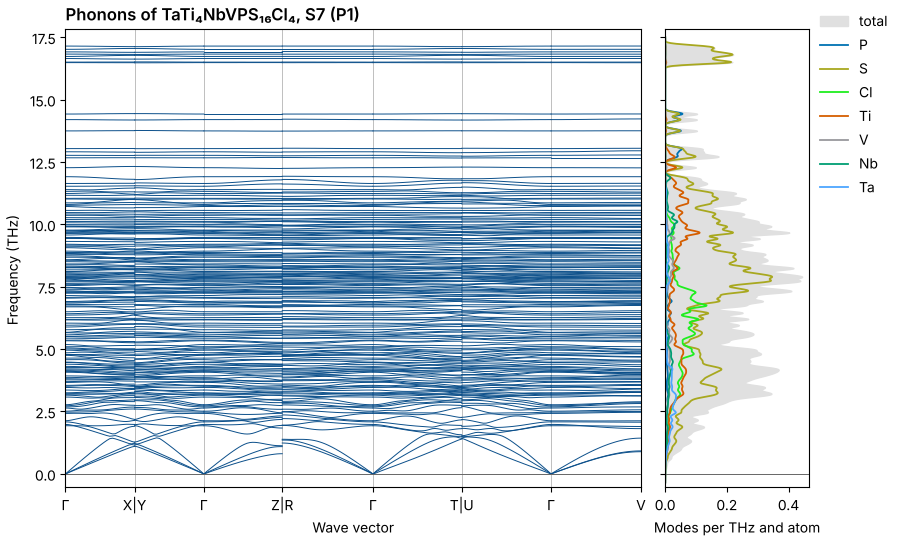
The phonon dispersion of S7, at +2.2 meV/atom, and its density of states by element, from finite displacements in a supercell of 448 atoms in the learned potential, with no splitting of longitudinal and transverse optical modes at Γ. No branch is imaginary. The top tenth of the frequency range, which ends near 17.2 THz, is 99% S by kinetic energy, and the lowest 15% of the modes are 45% S and 15% Ti.
